# Ion migration and ionic conductivity: KLuBr4, polymorph S2

The nominal charges in KLuBr4 are K +1, Lu +3 and Br -1.

Barriers to a vacancy's hops by the climbing-image nudged elastic band, and its diffusion by molecular dynamics, in a learned interatomic potential that is given the cell's charge. It asks whether any ion moves easily enough to conduct. Only single vacancies are followed. Interstitials, the cost of making a vacancy, its trapping by dopants, grain boundaries and electronic conduction are left out, and the nuclei are classical. Runs with vacancies were made only for K, which needn't be the most mobile ion. One hop of K was checked in DFT.

## The cell

The hops below are between the numbered atoms of the cell as the potential relaxed it.

Relaxed again in the learned potential, the cell has 24 atoms, with a = 6.700, b = 7.121 and c = 17.068 Å, α = 82.9°, β = 90.0° and γ = 90.0°. Its volume is 33.665 Å³ per atom, 0.1% less than in r²SCAN+rVV10. This is the smallest cell with its shortest edges, and all directions below refer to it.

| Atom | Element | x | y | z |
| --- | --- | --- | --- | --- |
| 1 | K | 0.8729 | 0.0420 | 0.3245 |
| 2 | K | 0.3729 | 0.4580 | 0.1755 |
| 3 | K | 0.1271 | 0.9580 | 0.6755 |
| 4 | K | 0.6271 | 0.5420 | 0.8245 |
| 5 | Br | 0.9209 | 0.2567 | 0.4840 |
| 6 | Br | 0.0844 | 0.8112 | 0.0760 |
| 7 | Br | 0.0791 | 0.7433 | 0.5160 |
| 8 | Br | 0.9156 | 0.1888 | 0.9240 |
| 9 | Br | 0.5844 | 0.6888 | 0.4240 |
| 10 | Br | 0.4209 | 0.2433 | 0.0160 |
| 11 | Br | 0.4156 | 0.3112 | 0.5760 |
| 12 | Br | 0.5791 | 0.7567 | 0.9840 |
| 13 | Br | 0.3829 | 0.1933 | 0.3516 |
| 14 | Br | 0.5830 | 0.8599 | 0.1975 |
| 15 | Br | 0.6171 | 0.8067 | 0.6484 |
| 16 | Br | 0.4170 | 0.1401 | 0.8025 |
| 17 | Br | 0.0830 | 0.6401 | 0.3025 |
| 18 | Br | 0.8829 | 0.3067 | 0.1484 |
| 19 | Br | 0.9170 | 0.3599 | 0.6975 |
| 20 | Br | 0.1171 | 0.6933 | 0.8516 |
| 21 | Lu | 0.2517 | 0.4674 | 0.4317 |
| 22 | Lu | 0.7517 | 0.0326 | 0.0683 |
| 23 | Lu | 0.7483 | 0.5326 | 0.5683 |
| 24 | Lu | 0.2483 | 0.9674 | 0.9317 |

## Hops of a K vacancy

Taking out one K ion leaves a cell of charge -1, by the nominal charges, and that was given to the potential. The box was 3×2×1 cells, with 144 sites and a width of 14.1 Å. All energies are differences at one charge. In P2_1/c the cell's 4 K sites are of 1 kind, with 3 distinct hops of up to 6.5 Å. All were calculated. A longer hop, or a way through another element's sites, can be easier, so the barriers below are upper bounds in that respect.

For each hop both ends were relaxed, and a band of seven images between them was relaxed with its highest image climbing to the saddle, until no nudged force was over 0.03 eV/Å. Each band follows, with the moving ion's fractional coordinates. Energies are measured from the lowest point of all the bands, which is the vacancy's lowest form and can lie between two sites. A band can settle on a ridge or fail to converge, so those that failed, and those within 0.25 eV of the highest crossing, were tried twice more from other starts. The lowest is kept.

Hop 1 takes the ion from the site of atom 4 in cell [−1 0 0] to that of atom 3. At the highest image its neighbours are Br at 3.15, Br at 3.16, Br at 3.38, Br at 3.39, Br at 3.40, Br at 3.99 Å. The tries that converged had saddles at 0.122, 0.122 and 0.122 eV.

| Path (Å) | x | y | z | Energy (eV) |
| --- | --- | --- | --- | --- |
| 0.00 | -0.354 | 0.556 | 0.822 | 0.005 |
| 0.73 | -0.340 | 0.601 | 0.813 | 0.020 |
| 1.47 | -0.304 | 0.683 | 0.803 | 0.091 |
| 2.22 | -0.260 | 0.766 | 0.792 | 0.122 |
| 3.07 | -0.204 | 0.862 | 0.775 | 0.087 |
| 3.91 | -0.127 | 0.905 | 0.751 | 0.092 |
| 4.75 | -0.033 | 0.902 | 0.721 | 0.087 |
| 5.58 | 0.054 | 0.909 | 0.697 | 0.015 |
| 6.40 | 0.106 | 0.943 | 0.682 | 0.005 |

Hop 2 takes the ion from the site of atom 2 in cell [0 −1 0] to that of atom 1. At the highest image its neighbours are Br at 2.94, Br at 2.99, Br at 3.03, Br at 4.00, Br at 4.09, Br at 4.22 Å. The tries that converged had saddles at 0.909, 0.907 and 0.909 eV.

| Path (Å) | x | y | z | Energy (eV) |
| --- | --- | --- | --- | --- |
| 0.00 | 0.384 | -0.531 | 0.176 | 0.000 |
| 1.05 | 0.469 | -0.501 | 0.196 | 0.071 |
| 2.10 | 0.569 | -0.474 | 0.234 | 0.192 |
| 3.15 | 0.639 | -0.433 | 0.256 | 0.273 |
| 4.22 | 0.687 | -0.342 | 0.270 | 0.593 |
| 5.29 | 0.729 | -0.214 | 0.284 | 0.907 |
| 6.40 | 0.778 | -0.086 | 0.298 | 0.563 |
| 7.51 | 0.826 | 0.006 | 0.313 | 0.121 |
| 8.64 | 0.864 | 0.041 | 0.322 | 0.005 |

Hop 3 takes the ion from the site of atom 4 in cell [0 0 −1] to that of atom 2. At the highest image its neighbours are Br at 3.02, Br at 3.07, Br at 3.17, Br at 3.20, Br at 3.41, Br at 3.49 Å. The tries that converged had saddles at 0.842, 0.840 and 0.840 eV.

| Path (Å) | x | y | z | Energy (eV) |
| --- | --- | --- | --- | --- |
| 0.00 | 0.627 | 0.542 | -0.174 | 0.002 |
| 1.38 | 0.670 | 0.519 | -0.155 | 0.094 |
| 2.74 | 0.758 | 0.493 | -0.101 | 0.562 |
| 4.10 | 0.856 | 0.491 | -0.034 | 0.709 |
| 5.45 | 0.853 | 0.495 | 0.003 | 0.750 |
| 6.81 | 0.775 | 0.512 | 0.056 | 0.840 |
| 8.38 | 0.662 | 0.516 | 0.118 | 0.655 |
| 9.96 | 0.503 | 0.478 | 0.164 | 0.218 |
| 11.55 | 0.374 | 0.462 | 0.174 | 0.008 |

A hop's forward barrier is its saddle less its start, and its backward one the saddle less its end. The last column is the furthest that any other atom ends from where it began, which is large when the hop rearranges its surroundings.

| Hop | Length (Å) | Start (eV) | Saddle (eV) | End (eV) | Forward (eV) | Back (eV) | Steps | Others move (Å) |
| --- | --- | --- | --- | --- | --- | --- | --- | --- |
| 1 | 4.96 | 0.005 | 0.122 | 0.005 | 0.117 | 0.117 | 45 | 0.33 |
| 2 | 6.13 | 0.000 | 0.907 | 0.005 | 0.907 | 0.902 | 65 | 0.28 |
| 3 | 6.18 | 0.002 | 0.840 | 0.008 | 0.838 | 0.832 | 109 | 0.27 |

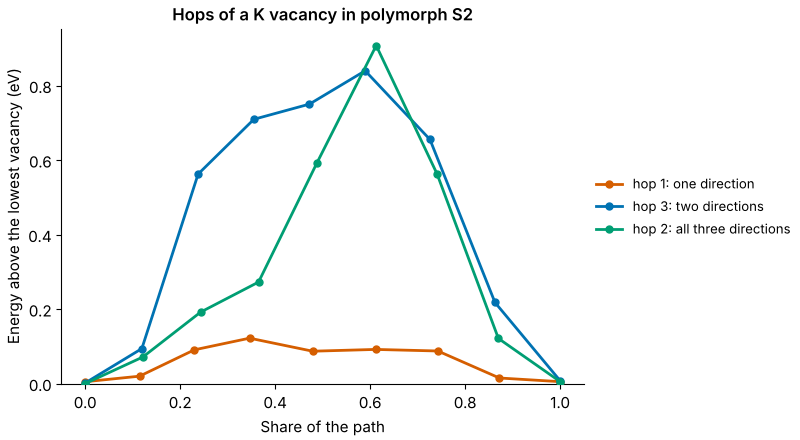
The energy along 3 hops of a K vacancy in polymorph S2, with a point for each image of the band. The coloured ones are those that first open a way across the crystal.

The ends also give a vacancy's energy on each kind of site. Where the lowest and highest differ, the vacancy can relax in more than one way.

| Atoms | Lowest end (eV) | Highest end (eV) |
| --- | --- | --- |
| 1, 2, 3 and 4 | 0.000 | 0.008 |

An easy hop may only rattle a vacancy between two sites. So the hops and their copies under the symmetry were added in order of their saddles, until they joined a site to its own image in another cell. That saddle, measured from the lowest vacancy, is the barrier to crossing the crystal.

| Crosses | Barrier (eV) | Set by hop |
| --- | --- | --- |
| along [1 0 0] | 0.122 | 1 |
| within the (0 1 1) planes | 0.840 | 3 |
| in all three directions | 0.907 | 2 |

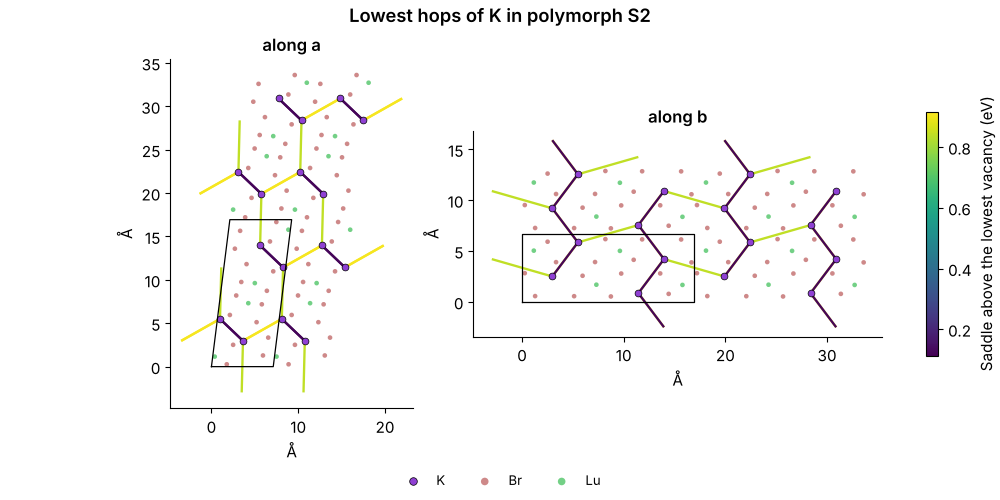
The K sites of polymorph S2 (outlined) and the hops between them whose saddles lie at most 0.91 eV above the lowest vacancy, drawn as straight lines and coloured by that height. They cross the crystal in all three directions. The black outline is the smallest cell (a, b, c = 6.70, 7.12, 17.07 Å; α, β, γ = 83°, 90°, 90°), whose axes needn't be the conventional cell's. Hops that overlap in projection may lie at different depths.

A vacancy's strain and charge reach its images, so the limiting hops were found again in 3×3×2 cells (432 sites, 20.1 Å wide). The largest of the changes in a hop's forward barrier, its backward barrier and its saddle's height above the band's lowest point is taken as the error, or 0.01 eV if it's less.

| Hop | The band's energies in the larger box (eV) | Forward and back there (eV) | In the first box (eV) |
| --- | --- | --- | --- |
| 1 | 0.000, 0.029, 0.093, 0.119, 0.081, 0.079, 0.078, 0.015, 0.000 | 0.119, 0.119 | 0.117, 0.117 |
| 2 | 0.000, 0.060, 0.176, 0.260, 0.577, 0.895, 0.534, 0.108, -0.001 | 0.895, 0.896 | 0.907, 0.902 |
| 3 | 0.000, 0.094, 0.510, 0.680, 0.721, 0.810, 0.616, 0.206, 0.000 | 0.810, 0.810 | 0.838, 0.832 |

A K vacancy crosses the crystal along [1 0 0] over 0.12 ± 0.01 eV, within the (0 1 1) planes over 0.84 ± 0.03 eV and in all three directions over 0.91 ± 0.01 eV. The error is the change in the limiting hop's own barrier in a larger box,
  though a way in more directions may need an earlier row's hop too, and share its error. It leaves out any change in that hop's height above the lowest vacancy, and the potential's own error.

With no vacancies put in, no diffusion of K through the framework was resolved in 40 ps at up to 1000 K.

## A check in DFT

Hop 1, which sets a crossing, was found again in 2×2×1 cells (95 atoms, 13.4 Å wide). VASP then gave the energies of its lower end and its saddle in r²SCAN+rVV10, at 600 eV on a 2×1×1 mesh, with the same charge and without relaxing again. The forces that DFT finds there show how far the geometries are from its own.

| Point | Energy (eV) | Gap (eV) | Largest force (eV/Å) | Root mean square (eV/Å) | On the ion (eV/Å) |
| --- | --- | --- | --- | --- | --- |
| Lower end | -1747.7697 | 4.56 | 0.112 | 0.076 | 0.020 |
| Saddle | -1747.6437 | 4.64 | 0.113 | 0.077 | 0.035 |

In the potential, that box's band has energies of 0.000, 0.022, 0.094, 0.118, 0.084, 0.091, 0.082, 0.014, -0.001 eV, so its barrier is 0.118 − (-0.001) = 0.118 eV. DFT's is -1747.6437 − (-1747.7697) = 0.126 eV.

For one limiting hop in a box of 95 atoms, r²SCAN+rVV10 gives 0.13 eV at the potential's geometries, where the potential gives 0.12. This is the hop's own barrier, from its lower end, which in the first box was 0.12 eV.

## Hops of a Br vacancy

Taking out one Br ion leaves a cell of charge +1, by the nominal charges, and that was given to the potential. The box was 3×2×1 cells, with 144 sites and a width of 14.1 Å. All energies are differences at one charge. In P2_1/c the cell's 16 Br sites are of 4 kinds, with 41 distinct hops of up to 6.5 Å. The shortest, and any others needed to join the sites, were calculated, 23 in all. A longer hop, or a way through another element's sites, can be easier, so the barriers below are upper bounds in that respect.

For each hop both ends were relaxed, and a band of seven images between them was relaxed with its highest image climbing to the saddle, until no nudged force was over 0.03 eV/Å. Each band follows, with the moving ion's fractional coordinates. Energies are measured from the lowest point of all the bands, which is the vacancy's lowest form and can lie between two sites. A band can settle on a ridge or fail to converge, so those that failed, and those within 0.25 eV of the highest crossing, were tried twice more from other starts. The lowest is kept.

Hop 1 takes the ion from the site of atom 8 in cell [−1 1 −1] to that of atom 6. At the highest image its neighbours are Lu at 2.65, Lu at 2.66, Br at 3.48, Br at 3.50, Br at 3.79, Br at 3.82 Å. The tries that converged had saddles at 0.796, 0.794 and 0.794 eV.

| Path (Å) | x | y | z | Energy (eV) |
| --- | --- | --- | --- | --- |
| 0.00 | -0.075 | 1.159 | -0.064 | 0.520 |
| 0.54 | -0.066 | 1.128 | -0.055 | 0.541 |
| 1.07 | -0.050 | 1.090 | -0.041 | 0.622 |
| 1.59 | -0.027 | 1.044 | -0.022 | 0.737 |
| 2.12 | 0.000 | 0.994 | 0.000 | 0.794 |
| 2.64 | 0.026 | 0.945 | 0.021 | 0.730 |
| 3.16 | 0.050 | 0.901 | 0.040 | 0.617 |
| 3.67 | 0.066 | 0.867 | 0.054 | 0.540 |
| 4.18 | 0.076 | 0.842 | 0.063 | 0.519 |

Hop 2 takes the ion from the site of atom 10 in cell [0 0 1] to that of atom 8. At the highest image its neighbours are Lu at 2.60, K at 3.30, Br at 3.64, Br at 3.68, Br at 3.72, Br at 3.83 Å. The tries that converged had saddles at 1.195, 1.200 and 1.196 eV.

| Path (Å) | x | y | z | Energy (eV) |
| --- | --- | --- | --- | --- |
| 0.00 | 0.444 | 0.244 | 1.013 | 0.520 |
| 0.70 | 0.492 | 0.243 | 1.007 | 0.548 |
| 1.40 | 0.563 | 0.241 | 0.990 | 0.727 |
| 2.09 | 0.649 | 0.245 | 0.975 | 1.048 |
| 2.77 | 0.736 | 0.249 | 0.965 | 1.195 |
| 3.36 | 0.807 | 0.231 | 0.955 | 1.075 |
| 3.94 | 0.871 | 0.205 | 0.947 | 0.734 |
| 4.51 | 0.900 | 0.189 | 0.938 | 0.609 |
| 5.07 | 0.908 | 0.180 | 0.931 | 0.587 |

Hop 3 takes the ion from the site of atom 12 in cell [0 −1 −1] to that of atom 10. At the highest image its neighbours are Lu at 2.66, Lu at 2.66, Br at 3.43, Br at 3.44, Br at 3.59, Br at 3.60 Å. The tries that converged had saddles at 1.085, 1.084 and 1.083 eV.

| Path (Å) | x | y | z | Energy (eV) |
| --- | --- | --- | --- | --- |
| 0.00 | 0.564 | -0.223 | -0.018 | 0.584 |
| 0.56 | 0.558 | -0.189 | -0.020 | 0.616 |
| 1.13 | 0.547 | -0.140 | -0.017 | 0.749 |
| 1.73 | 0.527 | -0.077 | -0.009 | 0.958 |
| 2.33 | 0.501 | -0.007 | 0.000 | 1.083 |
| 2.91 | 0.476 | 0.063 | 0.009 | 0.991 |
| 3.51 | 0.454 | 0.128 | 0.017 | 0.780 |
| 4.13 | 0.443 | 0.182 | 0.020 | 0.626 |
| 4.75 | 0.438 | 0.224 | 0.018 | 0.585 |

Hop 4 takes the ion from the site of atom 19 in cell [0 0 0] to that of atom 15. At the highest image its neighbours are Lu at 2.60, K at 3.20, K at 3.59, Br at 3.69, Br at 3.71, Br at 3.89 Å. The tries that converged had saddles at 0.139, 0.138 and 0.139 eV.

| Path (Å) | x | y | z | Energy (eV) |
| --- | --- | --- | --- | --- |
| 0.00 | 0.857 | 0.517 | 0.691 | 0.138 |
| 0.33 | 0.835 | 0.552 | 0.690 | 0.132 |
| 0.65 | 0.810 | 0.587 | 0.688 | 0.123 |
| 0.96 | 0.784 | 0.620 | 0.685 | 0.105 |
| 1.27 | 0.758 | 0.652 | 0.681 | 0.078 |
| 1.58 | 0.732 | 0.682 | 0.677 | 0.047 |
| 1.89 | 0.708 | 0.710 | 0.673 | 0.021 |
| 2.20 | 0.685 | 0.733 | 0.668 | 0.004 |
| 2.51 | 0.665 | 0.751 | 0.663 | 0.004 |

Hop 5 takes the ion from the site of atom 10 in cell [1 0 1] to that of atom 8. At the highest image its neighbours are Lu at 2.64, Br at 3.59, K at 3.64, Lu at 3.71, Br at 3.74, Br at 3.81 Å. The tries that converged had saddles at 1.158, 1.157 and 1.157 eV.

| Path (Å) | x | y | z | Energy (eV) |
| --- | --- | --- | --- | --- |
| 0.00 | 1.420 | 0.236 | 1.014 | 0.520 |
| 0.56 | 1.401 | 0.236 | 1.011 | 0.550 |
| 1.12 | 1.348 | 0.243 | 1.006 | 0.766 |
| 1.69 | 1.279 | 0.259 | 0.997 | 1.066 |
| 2.26 | 1.207 | 0.263 | 0.991 | 1.157 |
| 2.98 | 1.116 | 0.248 | 0.984 | 0.951 |
| 3.69 | 1.037 | 0.238 | 0.964 | 0.742 |
| 4.41 | 0.974 | 0.225 | 0.944 | 0.620 |
| 5.13 | 0.928 | 0.203 | 0.930 | 0.587 |

Hop 6 takes the ion from the site of atom 7 in cell [1 −1 0] to that of atom 5. At the highest image its neighbours are Lu at 3.12, Lu at 3.12, K at 3.34, K at 3.34, Br at 3.84, Br at 3.84 Å.

| Path (Å) | x | y | z | Energy (eV) |
| --- | --- | --- | --- | --- |
| 0.00 | 1.071 | -0.247 | 0.513 | 0.586 |
| 1.01 | 1.070 | -0.223 | 0.508 | 0.647 |
| 2.02 | 1.063 | -0.185 | 0.502 | 0.837 |
| 3.02 | 1.020 | -0.098 | 0.503 | 1.251 |
| 4.01 | 1.000 | -0.001 | 0.500 | 1.434 |
| 5.01 | 0.979 | 0.097 | 0.497 | 1.253 |
| 6.01 | 0.936 | 0.184 | 0.498 | 0.838 |
| 7.01 | 0.930 | 0.222 | 0.492 | 0.648 |
| 8.00 | 0.928 | 0.247 | 0.487 | 0.586 |

Hop 7 takes the ion from the site of atom 14 in cell [0 0 1] to that of atom 12. At the highest image its neighbours are Lu at 2.58, K at 3.21, Br at 3.52, Br at 3.63, Br at 3.74, Br at 3.98 Å. The tries that converged had saddles at 0.679, 0.681 and 0.680 eV.

| Path (Å) | x | y | z | Energy (eV) |
| --- | --- | --- | --- | --- |
| 0.00 | 0.592 | 0.840 | 1.182 | 0.585 |
| 0.53 | 0.593 | 0.812 | 1.170 | 0.598 |
| 1.06 | 0.586 | 0.784 | 1.149 | 0.648 |
| 1.58 | 0.580 | 0.764 | 1.125 | 0.679 |
| 2.15 | 0.571 | 0.753 | 1.095 | 0.617 |
| 2.71 | 0.559 | 0.755 | 1.066 | 0.389 |
| 3.27 | 0.559 | 0.755 | 1.038 | 0.134 |
| 3.84 | 0.568 | 0.754 | 1.015 | 0.022 |
| 4.40 | 0.574 | 0.755 | 1.000 | 0.001 |

Hop 8 takes the ion from the site of atom 9 in cell [0 0 0] to that of atom 5. At the highest image its neighbours are Lu at 2.76, Lu at 3.22, Lu at 3.25, Br at 3.53, Br at 3.53, K at 3.69 Å. The tries that converged had saddles at 0.835, 0.834 and 0.831 eV.

| Path (Å) | x | y | z | Energy (eV) |
| --- | --- | --- | --- | --- |
| 0.00 | 0.595 | 0.672 | 0.422 | 0.585 |
| 0.71 | 0.612 | 0.631 | 0.418 | 0.585 |
| 1.42 | 0.644 | 0.571 | 0.418 | 0.639 |
| 2.13 | 0.684 | 0.506 | 0.422 | 0.741 |
| 2.84 | 0.744 | 0.451 | 0.429 | 0.831 |
| 3.55 | 0.808 | 0.401 | 0.437 | 0.713 |
| 4.26 | 0.851 | 0.346 | 0.450 | 0.595 |
| 4.97 | 0.885 | 0.299 | 0.466 | 0.527 |
| 5.67 | 0.908 | 0.268 | 0.479 | 0.518 |

Hop 9 takes the ion from the site of atom 13 in cell [1 0 0] to that of atom 5. At the highest image its neighbours are Lu at 2.59, K at 3.16, Br at 3.53, Br at 3.60, Br at 3.79, K at 4.33 Å. The tries that converged had saddles at 0.752, 0.753 and 0.752 eV.

| Path (Å) | x | y | z | Energy (eV) |
| --- | --- | --- | --- | --- |
| 0.00 | 1.347 | 0.195 | 0.359 | 0.587 |
| 0.65 | 1.306 | 0.198 | 0.366 | 0.582 |
| 1.31 | 1.258 | 0.190 | 0.386 | 0.627 |
| 1.97 | 1.199 | 0.188 | 0.409 | 0.707 |
| 2.62 | 1.130 | 0.199 | 0.431 | 0.752 |
| 3.48 | 1.036 | 0.231 | 0.456 | 0.591 |
| 4.33 | 0.966 | 0.263 | 0.477 | 0.251 |
| 5.16 | 0.940 | 0.261 | 0.486 | 0.169 |
| 6.00 | 0.923 | 0.252 | 0.495 | 0.140 |

Hop 10 takes the ion from the site of atom 18 in cell [−1 0 0] to that of atom 6. At the highest image its neighbours are Lu at 2.80, K at 3.48, Br at 3.49, Lu at 3.53, Br at 3.92, Br at 4.00 Å. The tries that converged had saddles at 1.092 and 1.091 eV.

| Path (Å) | x | y | z | Energy (eV) |
| --- | --- | --- | --- | --- |
| 0.00 | -0.106 | 0.319 | 0.143 | 0.520 |
| 1.06 | -0.096 | 0.353 | 0.129 | 0.592 |
| 2.12 | -0.092 | 0.403 | 0.111 | 0.792 |
| 3.18 | -0.091 | 0.464 | 0.095 | 0.989 |
| 4.24 | -0.055 | 0.555 | 0.082 | 1.091 |
| 5.67 | 0.040 | 0.674 | 0.059 | 0.605 |
| 7.10 | 0.075 | 0.746 | 0.064 | 0.128 |
| 8.52 | 0.081 | 0.809 | 0.078 | 0.072 |
| 9.94 | 0.083 | 0.799 | 0.076 | 0.140 |

Hop 11 takes the ion from the site of atom 14 in cell [0 0 0] to that of atom 9. At the highest image its neighbours are K at 3.23, K at 3.30, Lu at 3.31, Lu at 3.49, Br at 3.78, Br at 3.82 Å.

| Path (Å) | x | y | z | Energy (eV) |
| --- | --- | --- | --- | --- |
| 0.00 | 0.592 | 0.869 | 0.200 | 0.519 |
| 0.99 | 0.587 | 0.841 | 0.209 | 0.581 |
| 1.99 | 0.577 | 0.811 | 0.223 | 0.796 |
| 2.99 | 0.540 | 0.764 | 0.260 | 1.368 |
| 3.88 | 0.525 | 0.723 | 0.299 | 0.985 |
| 4.77 | 0.540 | 0.693 | 0.330 | 0.733 |
| 5.65 | 0.568 | 0.673 | 0.369 | 0.507 |
| 6.54 | 0.586 | 0.669 | 0.407 | 0.083 |
| 7.44 | 0.586 | 0.690 | 0.424 | 0.000 |

Hop 12 takes the ion from the site of atom 17 in cell [1 0 0] to that of atom 9. At the highest image its neighbours are Lu at 2.72, K at 3.33, Br at 3.52, Br at 3.52, Lu at 3.65, Br at 3.89 Å. The tries that converged had saddles at 0.870, 0.871 and 0.868 eV.

| Path (Å) | x | y | z | Energy (eV) |
| --- | --- | --- | --- | --- |
| 0.00 | 1.073 | 0.649 | 0.302 | 0.519 |
| 0.77 | 1.021 | 0.629 | 0.318 | 0.570 |
| 1.55 | 0.954 | 0.617 | 0.342 | 0.730 |
| 2.34 | 0.894 | 0.613 | 0.371 | 0.868 |
| 3.10 | 0.849 | 0.625 | 0.398 | 0.807 |
| 3.88 | 0.761 | 0.626 | 0.408 | 0.800 |
| 4.65 | 0.671 | 0.633 | 0.413 | 0.291 |
| 5.43 | 0.616 | 0.664 | 0.418 | 0.041 |
| 6.21 | 0.584 | 0.685 | 0.420 | 0.005 |

Hop 13 takes the ion from the site of atom 17 in cell [0 0 0] to that of atom 9. At the highest image its neighbours are Lu at 2.58, Br at 3.39, K at 3.43, Br at 3.55, Br at 3.70, Br at 3.74 Å. The tries that converged had saddles at 0.733, 0.730 and 0.739 eV.

| Path (Å) | x | y | z | Energy (eV) |
| --- | --- | --- | --- | --- |
| 0.00 | 0.111 | 0.667 | 0.302 | 0.518 |
| 0.65 | 0.154 | 0.683 | 0.310 | 0.527 |
| 1.30 | 0.216 | 0.694 | 0.322 | 0.583 |
| 1.93 | 0.291 | 0.695 | 0.336 | 0.673 |
| 2.57 | 0.369 | 0.684 | 0.352 | 0.730 |
| 3.34 | 0.457 | 0.671 | 0.375 | 0.620 |
| 4.11 | 0.522 | 0.659 | 0.404 | 0.267 |
| 4.89 | 0.559 | 0.663 | 0.421 | 0.033 |
| 5.65 | 0.579 | 0.677 | 0.427 | 0.004 |

Hop 14 takes the ion from the site of atom 16 in cell [0 1 0] to that of atom 15. At the highest image its neighbours are K at 3.13, K at 3.21, K at 3.34, Br at 3.87, Br at 3.89, Br at 4.16 Å. The tries that converged had saddles at 1.187, 1.187 and 1.188 eV.

| Path (Å) | x | y | z | Energy (eV) |
| --- | --- | --- | --- | --- |
| 0.00 | 0.420 | 1.111 | 0.800 | 0.139 |
| 0.80 | 0.449 | 1.070 | 0.797 | 0.185 |
| 1.60 | 0.482 | 1.009 | 0.792 | 0.366 |
| 2.41 | 0.525 | 0.952 | 0.771 | 0.889 |
| 3.24 | 0.571 | 0.919 | 0.739 | 1.187 |
| 3.94 | 0.590 | 0.875 | 0.710 | 1.021 |
| 4.65 | 0.608 | 0.830 | 0.683 | 0.377 |
| 5.35 | 0.616 | 0.812 | 0.661 | 0.038 |
| 6.03 | 0.612 | 0.806 | 0.650 | 0.002 |

Hop 15 takes the ion from the site of atom 19 in cell [−1 0 0] to that of atom 7. At the highest image its neighbours are Lu at 2.62, K at 3.29, Br at 3.60, Br at 3.63, Br at 3.67, Br at 3.90 Å. The tries that converged had saddles at 0.693, 0.699 and 0.696 eV.

| Path (Å) | x | y | z | Energy (eV) |
| --- | --- | --- | --- | --- |
| 0.00 | -0.079 | 0.349 | 0.696 | 0.586 |
| 0.70 | -0.044 | 0.406 | 0.687 | 0.615 |
| 1.40 | -0.003 | 0.468 | 0.672 | 0.663 |
| 2.09 | 0.036 | 0.524 | 0.649 | 0.693 |
| 2.79 | 0.068 | 0.565 | 0.619 | 0.614 |
| 3.48 | 0.089 | 0.608 | 0.587 | 0.349 |
| 4.17 | 0.090 | 0.665 | 0.559 | 0.148 |
| 4.85 | 0.084 | 0.714 | 0.534 | 0.033 |
| 5.53 | 0.082 | 0.743 | 0.517 | 0.006 |

Hop 16 takes the ion from the site of atom 17 in cell [0 0 0] to that of atom 14. At the highest image its neighbours are K at 3.16, Lu at 3.23, Lu at 3.44, Br at 3.62, Br at 3.80, K at 3.89 Å. The tries that converged had saddles at 1.002, 1.003 and 0.984 eV.

| Path (Å) | x | y | z | Energy (eV) |
| --- | --- | --- | --- | --- |
| 0.00 | 0.105 | 0.652 | 0.300 | 0.002 |
| 0.86 | 0.150 | 0.683 | 0.294 | 0.034 |
| 1.73 | 0.208 | 0.717 | 0.287 | 0.141 |
| 2.61 | 0.281 | 0.745 | 0.278 | 0.346 |
| 3.50 | 0.374 | 0.759 | 0.266 | 0.668 |
| 4.39 | 0.463 | 0.784 | 0.244 | 0.984 |
| 5.57 | 0.534 | 0.829 | 0.214 | 0.322 |
| 6.73 | 0.563 | 0.849 | 0.205 | 0.064 |
| 7.86 | 0.578 | 0.861 | 0.200 | 0.004 |

Hop 17 takes the ion from the site of atom 18 in cell [0 0 1] to that of atom 8. At the highest image its neighbours are Lu at 2.58, Br at 3.54, Br at 3.63, Br at 3.75, Br at 3.77, Br at 3.91 Å. The tries that converged had saddles at 0.804, 0.809 and 0.802 eV.

| Path (Å) | x | y | z | Energy (eV) |
| --- | --- | --- | --- | --- |
| 0.00 | 0.875 | 0.285 | 1.152 | 0.519 |
| 0.62 | 0.894 | 0.299 | 1.135 | 0.542 |
| 1.25 | 0.909 | 0.322 | 1.107 | 0.631 |
| 1.89 | 0.922 | 0.335 | 1.076 | 0.736 |
| 2.53 | 0.931 | 0.333 | 1.043 | 0.802 |
| 3.34 | 0.949 | 0.300 | 1.008 | 0.675 |
| 4.15 | 0.948 | 0.263 | 0.972 | 0.308 |
| 4.95 | 0.931 | 0.235 | 0.942 | 0.170 |
| 5.74 | 0.933 | 0.217 | 0.926 | 0.138 |

Hop 18 takes the ion from the site of atom 13 in cell [0 0 0] to that of atom 9. At the highest image its neighbours are Lu at 2.61, K at 3.41, Br at 3.62, Br at 3.73, K at 3.75, Br at 3.75 Å. The tries that converged had saddles at 0.698, 0.698 and 0.701 eV.

| Path (Å) | x | y | z | Energy (eV) |
| --- | --- | --- | --- | --- |
| 0.00 | 0.378 | 0.199 | 0.351 | 0.520 |
| 0.70 | 0.439 | 0.246 | 0.350 | 0.556 |
| 1.39 | 0.494 | 0.309 | 0.349 | 0.619 |
| 2.07 | 0.538 | 0.382 | 0.351 | 0.672 |
| 2.74 | 0.564 | 0.450 | 0.360 | 0.698 |
| 3.50 | 0.586 | 0.514 | 0.382 | 0.591 |
| 4.27 | 0.594 | 0.584 | 0.403 | 0.307 |
| 5.04 | 0.583 | 0.648 | 0.416 | 0.174 |
| 5.80 | 0.577 | 0.683 | 0.426 | 0.139 |

Hop 19 takes the ion from the site of atom 13 in cell [0 0 0] to that of atom 5. At the highest image its neighbours are Lu at 2.67, K at 3.30, Br at 3.69, Br at 3.70, Lu at 3.83, Br at 4.10 Å. The tries that converged had saddles at 0.864, 0.864 and 0.864 eV.

| Path (Å) | x | y | z | Energy (eV) |
| --- | --- | --- | --- | --- |
| 0.00 | 0.386 | 0.193 | 0.348 | 0.585 |
| 1.05 | 0.446 | 0.217 | 0.363 | 0.637 |
| 2.09 | 0.520 | 0.247 | 0.386 | 0.759 |
| 3.14 | 0.593 | 0.272 | 0.422 | 0.864 |
| 4.84 | 0.667 | 0.322 | 0.468 | 0.702 |
| 6.54 | 0.743 | 0.314 | 0.472 | 0.707 |
| 8.25 | 0.882 | 0.289 | 0.478 | 0.127 |
| 9.97 | 0.925 | 0.254 | 0.480 | 0.040 |
| 11.70 | 0.924 | 0.258 | 0.478 | 0.139 |

Hop 20 takes the ion from the site of atom 20 in cell [0 0 −1] to that of atom 10. At the highest image its neighbours are Lu at 2.84, Lu at 3.11, Br at 3.41, Br at 3.52, K at 3.65, K at 3.77 Å.

| Path (Å) | x | y | z | Energy (eV) |
| --- | --- | --- | --- | --- |
| 0.00 | 0.115 | 0.694 | -0.149 | 0.587 |
| 1.08 | 0.134 | 0.650 | -0.129 | 0.679 |
| 2.15 | 0.175 | 0.584 | -0.094 | 0.954 |
| 3.20 | 0.217 | 0.521 | -0.061 | 1.236 |
| 4.23 | 0.258 | 0.458 | -0.039 | 1.327 |
| 5.20 | 0.324 | 0.376 | -0.018 | 1.222 |
| 6.17 | 0.394 | 0.304 | 0.001 | 0.539 |
| 7.12 | 0.416 | 0.265 | 0.013 | 0.177 |
| 8.08 | 0.422 | 0.248 | 0.018 | 0.140 |

Hop 21 takes the ion from the site of atom 18 in cell [0 0 0] to that of atom 14. At the highest image its neighbours are Lu at 2.78, K at 3.13, Br at 3.49, Br at 3.57, Lu at 3.65, Br at 3.87 Å. The tries that converged had saddles at 0.877, 0.879 and 0.879 eV.

| Path (Å) | x | y | z | Energy (eV) |
| --- | --- | --- | --- | --- |
| 0.00 | 0.880 | 0.310 | 0.147 | 0.004 |
| 1.14 | 0.847 | 0.336 | 0.149 | 0.059 |
| 2.28 | 0.803 | 0.378 | 0.145 | 0.281 |
| 3.40 | 0.758 | 0.442 | 0.135 | 0.655 |
| 4.50 | 0.713 | 0.548 | 0.137 | 0.877 |
| 5.57 | 0.674 | 0.634 | 0.159 | 0.672 |
| 6.63 | 0.639 | 0.718 | 0.179 | 0.386 |
| 7.68 | 0.611 | 0.791 | 0.192 | 0.193 |
| 8.72 | 0.586 | 0.835 | 0.197 | 0.138 |

Hop 22 takes the ion from the site of atom 20 in cell [0 0 0] to that of atom 15. At the highest image its neighbours are K at 3.00, K at 3.05, Br at 3.75, Lu at 4.06, Lu at 4.21, Br at 4.23 Å.

| Path (Å) | x | y | z | Energy (eV) |
| --- | --- | --- | --- | --- |
| 0.00 | 0.107 | 0.684 | 0.857 | 0.139 |
| 1.03 | 0.143 | 0.693 | 0.842 | 0.197 |
| 2.06 | 0.212 | 0.712 | 0.819 | 0.401 |
| 3.07 | 0.308 | 0.737 | 0.783 | 0.967 |
| 4.07 | 0.368 | 0.712 | 0.738 | 1.704 |
| 5.11 | 0.448 | 0.698 | 0.697 | 0.908 |
| 6.14 | 0.526 | 0.743 | 0.668 | 0.339 |
| 7.15 | 0.583 | 0.785 | 0.652 | 0.184 |
| 8.16 | 0.620 | 0.813 | 0.641 | 0.139 |

Hop 23 takes the ion from the site of atom 10 in cell [0 0 0] to that of atom 6. At the highest image its neighbours are Lu at 2.91, K at 3.17, Br at 3.41, Br at 3.50, Lu at 3.58, Br at 3.67 Å.

| Path (Å) | x | y | z | Energy (eV) |
| --- | --- | --- | --- | --- |
| 0.00 | 0.424 | 0.240 | 0.014 | 0.520 |
| 1.28 | 0.409 | 0.263 | 0.014 | 0.665 |
| 2.54 | 0.353 | 0.331 | 0.008 | 1.568 |
| 3.79 | 0.272 | 0.457 | 0.004 | 2.411 |
| 4.75 | 0.209 | 0.539 | 0.019 | 2.218 |
| 5.70 | 0.143 | 0.624 | 0.036 | 1.790 |
| 6.68 | 0.091 | 0.710 | 0.052 | 0.985 |
| 7.65 | 0.088 | 0.773 | 0.066 | 0.654 |
| 8.62 | 0.082 | 0.815 | 0.077 | 0.587 |

A hop's forward barrier is its saddle less its start, and its backward one the saddle less its end. The last column is the furthest that any other atom ends from where it began, which is large when the hop rearranges its surroundings.

| Hop | Length (Å) | Start (eV) | Saddle (eV) | End (eV) | Forward (eV) | Back (eV) | Steps | Others move (Å) |
| --- | --- | --- | --- | --- | --- | --- | --- | --- |
| 1 | 3.67 | 0.520 | 0.794 | 0.519 | 0.274 | 0.276 | 49 | 0.43 |
| 2 | 3.71 | 0.520 | 1.195 | 0.587 | 0.674 | 0.607 | 84 | 0.52 |
| 3 | 3.73 | 0.584 | 1.083 | 0.585 | 0.498 | 0.497 | 49 | 0.51 |
| 4 | 3.77 | 0.138 | 0.138 | 0.004 | 0.000 | 0.134 | 40 | 0.40 |
| 5 | 3.77 | 0.520 | 1.157 | 0.587 | 0.636 | 0.570 | 67 | 0.57 |
| 6 | 3.78 | 0.586 | 1.434 | 0.586 | 0.848 | 0.847 | 67 | 0.37 |
| 7 | 3.81 | 0.585 | 0.679 | 0.001 | 0.093 | 0.678 | 54 | 0.65 |
| 8 | 3.85 | 0.585 | 0.831 | 0.518 | 0.246 | 0.313 | 60 | 0.62 |
| 9 | 3.89 | 0.587 | 0.752 | 0.140 | 0.165 | 0.612 | 64 | 1.20 |
| 10 | 3.89 | 0.520 | 1.091 | 0.140 | 0.571 | 0.951 | 261 | 0.97 |
| 11 | 3.91 | 0.519 | 1.368 | 0.000 | 0.850 | 1.368 | 54 | 0.70 |
| 12 | 3.97 | 0.519 | 0.868 | 0.005 | 0.349 | 0.864 | 66 | 0.52 |
| 13 | 3.99 | 0.518 | 0.730 | 0.004 | 0.212 | 0.727 | 64 | 0.63 |
| 14 | 3.99 | 0.139 | 1.187 | 0.002 | 1.048 | 1.185 | 61 | 1.16 |
| 15 | 4.02 | 0.586 | 0.693 | 0.006 | 0.108 | 0.688 | 54 | 0.67 |
| 16 | 4.02 | 0.002 | 0.984 | 0.004 | 0.981 | 0.980 | 97 | 0.58 |
| 17 | 4.03 | 0.519 | 0.802 | 0.138 | 0.283 | 0.664 | 53 | 1.48 |
| 18 | 4.11 | 0.520 | 0.698 | 0.139 | 0.178 | 0.559 | 44 | 1.31 |
| 19 | 4.31 | 0.585 | 0.864 | 0.139 | 0.279 | 0.724 | 157 | 1.17 |
| 20 | 4.48 | 0.587 | 1.327 | 0.140 | 0.740 | 1.187 | 75 | 1.09 |
| 21 | 4.59 | 0.004 | 0.877 | 0.138 | 0.874 | 0.739 | 97 | 1.14 |
| 22 | 4.82 | 0.139 | 1.704 | 0.139 | 1.565 | 1.565 | 60 | 1.11 |
| 23 | 4.85 | 0.520 | 2.411 | 0.587 | 1.891 | 1.824 | 69 | 0.42 |

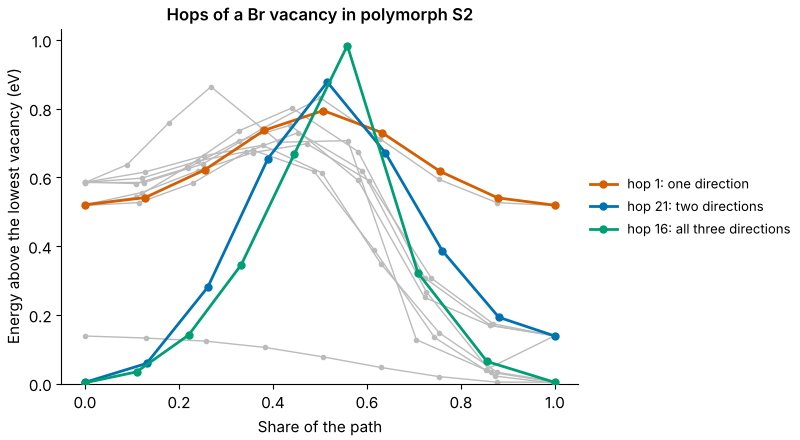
The energy along the ten lowest hops of a Br vacancy in polymorph S2, and 2 more that open a way across, with a point for each image of the band. The coloured ones are those that first open a way across the crystal.

The ends also give a vacancy's energy on each kind of site. Where the lowest and highest differ, the vacancy can relax in more than one way.

| Atoms | Lowest end (eV) | Highest end (eV) |
| --- | --- | --- |
| 14, 16, 17 and 19 | 0.000 | 0.006 |
| 13, 15, 18 and 20 | 0.138 | 0.140 |
| 6, 8, 9 and 11 | 0.518 | 0.520 |
| 5, 7, 10 and 12 | 0.584 | 0.587 |

An easy hop may only rattle a vacancy between two sites. So the hops and their copies under the symmetry were added in order of their saddles, until they joined a site to its own image in another cell. That saddle, measured from the lowest vacancy, is the barrier to crossing the crystal.

| Crosses | Barrier (eV) | Set by hop |
| --- | --- | --- |
| along [1 0 0] | 0.794 | 1 |
| within the (0 0 1) planes | 0.877 | 21 |
| in all three directions | 0.984 | 16 |

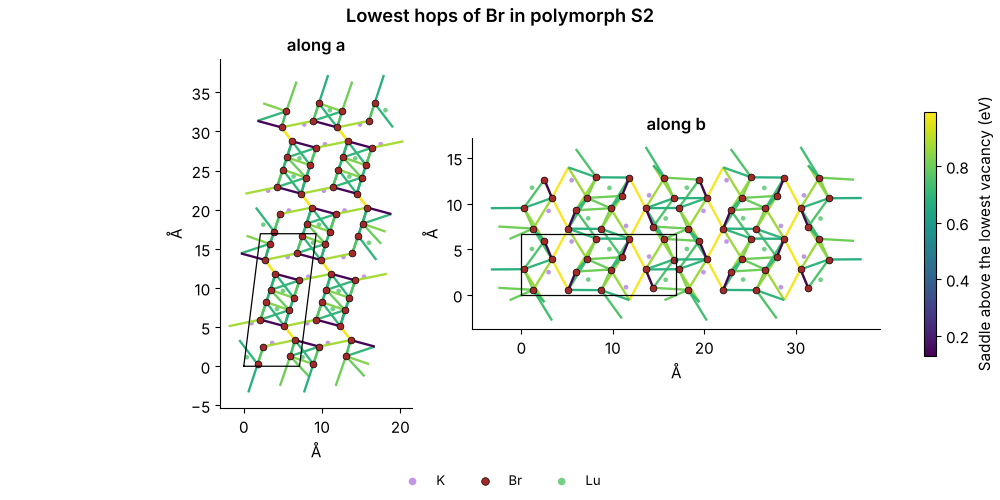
The Br sites of polymorph S2 (outlined) and the hops between them whose saddles lie at most 0.98 eV above the lowest vacancy, drawn as straight lines and coloured by that height. They cross the crystal in all three directions. The black outline is the smallest cell (a, b, c = 6.70, 7.12, 17.07 Å; α, β, γ = 83°, 90°, 90°), whose axes needn't be the conventional cell's. Hops that overlap in projection may lie at different depths.

A vacancy's strain and charge reach its images, so the limiting hops were found again in 3×3×2 cells (432 sites, 20.1 Å wide). The largest of the changes in a hop's forward barrier, its backward barrier and its saddle's height above the band's lowest point is taken as the error, or 0.01 eV if it's less.

| Hop | The band's energies in the larger box (eV) | Forward and back there (eV) | In the first box (eV) |
| --- | --- | --- | --- |
| 1 | 0.000, 0.019, 0.095, 0.210, 0.284, 0.231, 0.114, 0.025, 0.000 | 0.284, 0.284 | 0.274, 0.276 |
| 16 | 0.000, 0.020, 0.115, 0.312, 0.647, 0.874, 0.375, 0.068, -0.003 | 0.874, 0.876 | 0.981, 0.980 |
| 21 | 0.000, 0.050, 0.251, 0.604, 0.871, 0.650, 0.380, 0.195, 0.143 | 0.871, 0.728 | 0.874, 0.739 |

A Br vacancy crosses the crystal along [1 0 0] over 0.79 ± 0.01 eV, within the (0 0 1) planes over 0.88 ± 0.01 eV and in all three directions over 0.98 ± 0.11 eV. The error is the change in the limiting hop's own barrier in a larger box,
  though a way in more directions may need an earlier row's hop too, and share its error. It leaves out any change in that hop's height above the lowest vacancy, and the potential's own error.

With no vacancies put in, no diffusion of Br through the framework was resolved in 40 ps at up to 1000 K.

## Diffusion of K with vacancies

A perfect crystal this small has no vacancies, so 1 of its 36 K ions was taken out, at random, and the cell was given a charge of -1. That stands for a doped sample whose dopants don't trap the vacancies. Each run had the lattice of the perfect crystal at its temperature, settled for 10 ps and was followed for 120 ps. D is a sixth of the slope of the mean squared displacement, between a tenth and four tenths of the run, with an error from resampling the ions. A hop is a move of over 1.8 Å in 2 ps. A run counts if under a tenth of the other atoms ended over 2 Å from where they began, and either D is over three times its error with ten ions beyond 2 Å, or over twice its error with five beyond 6 Å.

| Time (ps) | 300 K (Å²) | 480 K (Å²) | 650 K (Å²) | 820 K (Å²) | 1000 K (Å²) |
| --- | --- | --- | --- | --- | --- |
| 0.1 | 0.144 | 0.232 | 0.320 | 0.402 | 0.493 |
| 0.2 | 0.300 | 0.503 | 0.725 | 0.940 | 1.180 |
| 0.3 | 0.321 | 0.564 | 0.878 | 1.209 | 1.618 |
| 0.6 | 0.336 | 0.601 | 0.995 | 1.509 | 2.317 |
| 1.1 | 0.344 | 0.636 | 1.097 | 1.711 | 2.963 |
| 2.0 | 0.319 | 0.592 | 1.031 | 1.634 | 3.464 |
| 3.7 | 0.359 | 0.654 | 1.140 | 1.723 | 4.148 |
| 6.6 | 0.404 | 0.752 | 1.294 | 1.851 | 5.404 |
| 12.0 | 0.492 | 0.855 | 1.441 | 1.917 | 7.440 |
| 18.0 | 0.566 | 0.942 | 1.559 | 2.158 | 9.960 |
| 24.0 | 0.615 | 1.002 | 1.724 | 2.174 | 11.659 |
| 30.0 | 0.649 | 0.993 | 1.856 | 2.207 | 13.902 |
| 36.0 | 0.665 | 0.971 | 2.129 | 2.648 | 16.413 |
| 42.0 | 0.697 | 0.993 | 2.226 | 2.707 | 17.748 |
| 48.0 | 0.760 | 1.074 | 2.464 | 2.625 | 19.290 |

The Nernst–Einstein conductivity is σ = n q² D / kT, which takes the ions to move independently. The second conductivity uses the displacement of all the ions together over 5 ps, which includes their correlations but is noisier, and counts hops that are later undone. Where under two ions went beyond 6 Å, the motion may be only local, and both are upper limits.

| T (K) | Hops | Ions beyond 2 Å | Beyond 6 Å | Other atoms moved (%) | D (cm²/s) | Principal values of D (cm²/s) | σ, independent (S/cm) | σ, together (S/cm) |
| --- | --- | --- | --- | --- | --- | --- | --- | --- |
| 300 | 7 | 1 | 0 | 0 | not resolved |  |  |  |
| 480 | 17 | 3 | 0 | 0 | not resolved |  |  |  |
| 650 | 34 | 3 | 0 | 0 | not resolved |  |  |  |
| 820 | 61 | 2 | 1 | 0 | not resolved |  |  |  |
| 1000 | 320 | 29 | 15 | 4 | 5.54e-6 ± 1.02e-6 | 8.33e-6, 6.66e-6, 1.64e-6 | 4.27e-2 | 9.46e-2 ± 1.61e-2 |

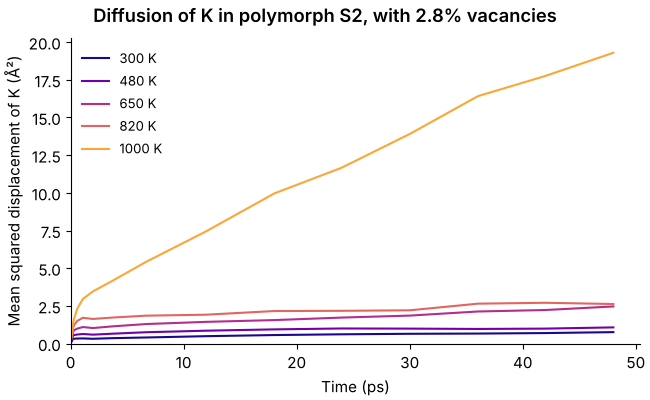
The mean squared displacement of K in polymorph S2 with 2.8% of its sites empty.

At 1000 K the slope is 0.3325 Å²/ps, so D = 0.3325/6 Å²/ps = 5.54 × 10⁻⁶ cm²/s. There n = 35/8440 Å³ = 4.15 × 10²¹ cm⁻³, q = e and kT = 0.0862 eV. So σ = 4.15 × 10²¹ × 1.602 × 10⁻¹⁹ × 5.54 × 10⁻⁶ / 0.0862 = 4.27 × 10⁻² S/cm.

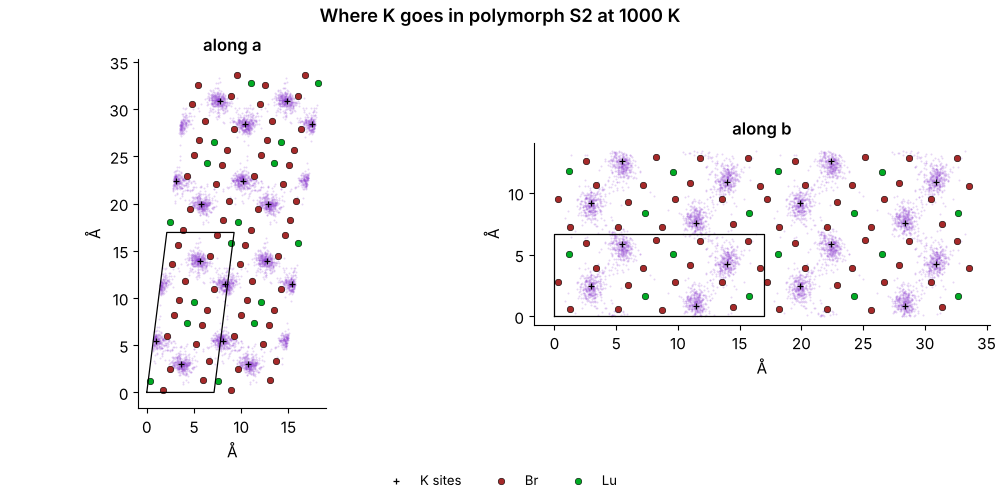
The positions that K took in polymorph S2 at 1000 K (small dots), from 41 frames folded into one cell and repeated. Crosses are its sites at rest, and circles the other atoms.

With 1 vacancy on 36 K sites (2.8%), K has a D of 5.5 × 10⁻⁶ cm²/s at 1000 K, which by Nernst and Einstein is a conductivity of 4.3 × 10⁻² S/cm. Under three of the runs that count showed ions travelling beyond 6 Å, which is too few for an activation energy. The number of vacancies was chosen and not calculated, and an undoped crystal would usually have far fewer and conduct less.


